# The orderings of KRbV3AgO9 on framework F3

The nominal charges in KRbV3AgO9 are K +1, Rb +1, V +5, Ag +1 and O -2. This lists ways in which its elements can be arranged on one framework, each relaxed, atoms and cell together. These energies come from a learned interatomic potential, not from DFT, and are for static structures at zero pressure.

Framework F3 was taken from state S284. In its cell of 60 atoms, K, Rb and Ag share sites, which gives 34650 arrangements. With the shared sites taken as alike it has space group P1, and 1 symmetry operations map the cell on itself. 1133 distinct ones were relaxed. A lattice cluster expansion proposed most of them, by importance sampling, but every energy is the potential's own. In 88 the atoms left the framework as they relaxed.

The mean cell, in Å and degrees: a 8.931, b 9.935, c 11.966, α 78.4, β 72.8, γ 74.5
Its other atoms, in fractional coordinates:
V 0.255 0.721 0.555
V 0.439 0.442 0.318
V 0.630 0.129 0.211
V 0.235 0.202 0.999
V 0.915 0.391 0.906
V 0.057 0.028 0.671
V 0.761 0.225 0.548
V 0.945 0.940 0.312
V 0.134 0.629 0.205
V 0.728 0.705 0.001
V 0.410 0.884 0.900
V 0.561 0.528 0.671
O 0.377 0.794 0.444
O 0.283 0.820 0.869
O 0.729 0.747 0.124
O 0.328 0.584 0.234
O 0.644 0.096 0.081
O 0.050 0.814 0.210
O 0.532 0.548 0.807
O 0.843 0.787 0.891
O 0.186 0.123 0.592
O 0.031 0.258 0.992
O 0.029 0.464 0.788
O 0.304 0.017 0.992
O 0.317 0.372 0.433
O 0.512 0.036 0.309
O 0.077 0.995 0.349
O 0.368 0.580 0.638
O 0.132 0.662 0.510
O 0.138 0.845 0.654
O 0.890 0.298 0.441
O 0.795 0.326 0.868
O 0.247 0.235 0.122
O 0.830 0.082 0.232
O 0.156 0.593 0.074
O 0.548 0.314 0.218
O 0.016 0.050 0.808
O 0.347 0.287 0.890
O 0.684 0.627 0.588
O 0.529 0.754 0.985
O 0.524 0.950 0.777
O 0.800 0.519 0.002
O 0.827 0.868 0.429
O 0.012 0.538 0.299
O 0.567 0.498 0.358
O 0.868 0.078 0.631
O 0.640 0.174 0.497
O 0.645 0.348 0.649
The shared sites:
1 0.474 0.437 0.016
2 0.498 0.964 0.547
3 0.663 0.126 0.853
4 0.977 0.940 0.014
5 0.384 0.871 0.220
6 0.825 0.782 0.669
7 0.884 0.365 0.218
8 0.306 0.311 0.654
9 0.161 0.631 0.854
10 0.206 0.189 0.360
11 0.699 0.698 0.355
12 0.990 0.472 0.530

Each line gives the elements on the shared sites in that order, the space group before relaxing if it isn't P1, the number of arrangements that symmetry makes the same as this one, the relaxed volume in Å³/atom, and the energy in meV per atom above the lowest state of KRbV3AgO9 that the search found. These are the 100 lowest of the 1133, in no order.

Rb Ag Ag K K Rb Rb Rb K Ag Ag K, ×1, 15.99, +12.8
K K Rb K Rb K Rb Rb Ag Ag Ag Ag, ×1, 16.04, +14.6
Rb Ag Ag K Rb Rb K Rb K Ag Ag K, ×1, 16.00, +13.0
K Ag Ag Rb Rb Rb K K Rb Ag Ag K, ×1, 16.09, +15.2
K Ag K Rb Rb K Rb Rb K Ag Ag Ag, ×1, 16.06, +14.7
Rb Rb K K K Rb K Rb Ag Ag Ag Ag, ×1, 16.06, +13.0
K Ag K K Rb Rb Rb Rb Ag K Ag Ag, ×1, 16.19, +14.7
Rb Ag K K Rb Rb Rb K K Ag Ag Ag, ×1, 16.08, +14.7
Rb K K K K Rb Rb Rb Ag Ag Ag Ag, ×1, 16.04, +12.4
Rb K K K Rb Rb K Rb Ag Ag Ag Ag, ×1, 16.02, +12.4
K Ag Ag K Rb Rb Rb K K Ag Ag Rb, ×1, 16.08, +13.6
K Ag Ag K K Rb Rb Rb Rb Ag Ag K, ×1, 16.03, +13.6
K Ag Ag K Rb Rb K Rb Rb Ag Ag K, ×1, 16.04, +13.8
K Ag K Rb Rb Rb K Rb Ag Ag Ag K, ×1, 15.98, +14.5
K Ag K K Rb Rb Rb Rb Ag Ag K Ag, ×1, 16.19, +14.7
K Rb K K Rb K Rb Rb Ag Ag Ag Ag, ×1, 16.07, +13.6
Rb Ag Ag Rb Rb Rb K K K Ag Ag K, ×1, 16.03, +14.5
K Ag Ag Rb K Rb K Rb K Ag Ag Rb, ×1, 16.06, +13.1
K Rb Ag Rb K Rb K Rb K Ag Ag Ag, ×1, 15.95, +14.4
Rb Ag K Rb K Rb K Rb K Ag Ag Ag, ×1, 16.28, +13.9
K K Ag Rb K Rb Rb Rb K Ag Ag Ag, ×1, 15.97, +13.6
Rb K Rb K K Rb K Rb Ag Ag Ag Ag, ×1, 16.07, +14.3
K K Ag Rb Rb Rb K Rb K Ag Ag Ag, ×1, 15.98, +14.0
K Rb K K K Rb Rb Rb Ag Ag Ag Ag, ×1, 16.04, +12.5
K Ag K K K Rb Rb Rb Ag Ag Ag Rb, ×1, 15.95, +14.7
Rb Ag K K K Rb Rb Rb Ag K Ag Ag, ×1, 16.23, +14.4
Rb Ag K K Rb Rb K Rb Ag K Ag Ag, ×1, 16.23, +14.2
K Ag K K Rb Rb K Rb Ag Ag Ag Rb, ×1, 15.93, +13.9
K Rb K K Rb Rb K Rb Ag Ag Ag Ag, ×1, 16.04, +12.7
Rb Ag Ag K K Rb Rb K K Ag Ag Rb, ×1, 16.06, +14.2
K K K K Rb Rb Rb Rb Ag Ag Ag Ag, ×1, 15.98, +11.7
K Ag Ag Rb K Rb Rb Rb K Ag K Ag, ×1, 16.24, +14.2
K K Ag Rb Rb K Rb Rb K Ag Ag Ag, ×1, 15.92, +15.0
K Ag Ag Rb Rb Rb K Rb K Ag K Ag, ×1, 16.23, +14.4
K Ag Ag K Rb Rb Rb Rb K Ag Ag K, ×1, 15.98, +11.8
K Ag Ag Rb Rb K K Rb K Ag Ag Rb, ×1, 16.10, +14.1
Rb Ag K K Rb Rb Rb K Ag Ag Ag K, ×1, 15.92, +15.0
K Ag K Rb Rb Rb K Rb K Ag Ag Ag, ×1, 16.19, +13.1
K Ag Ag Rb K Rb Rb Rb K K Ag Ag, ×1, 16.24, +14.8
K Ag Ag Rb Rb Rb K Rb K K Ag Ag, ×1, 16.28, +14.9
K Rb Rb K K Rb K Rb Ag Ag Ag Ag, ×1, 16.09, +14.3
K Ag K Rb K Rb Rb Rb K Ag Ag Ag, ×1, 16.18, +13.3
K K K Rb Rb Rb Rb K Ag Ag Ag Ag, ×1, 16.03, +14.6
Rb Ag Ag K Rb K Rb Rb K Ag Ag K, ×1, 16.02, +14.6
Rb K Ag Rb K Rb K Rb K Ag Ag Ag, ×1, 16.02, +15.2
K K Rb K Rb Rb K Rb Ag Ag Ag Ag, ×1, 16.03, +13.6
K K Rb K K Rb Rb Rb Ag Ag Ag Ag, ×1, 16.04, +13.8
Rb Ag K K K Rb Rb Rb Ag Ag K Ag, ×1, 16.29, +14.9
Rb K K K Rb K Rb Rb Ag Ag Ag Ag, ×1, 16.03, +13.2
Rb Ag Ag K K Rb K Rb Rb Ag Ag K, ×1, 16.05, +14.7
Rb Ag K K Rb Rb K Rb Ag Ag K Ag, ×1, 16.24, +14.8
Rb Rb K K Rb K K Rb Ag Ag Ag Ag, ×1, 16.06, +14.2
Rb Rb K K K K Rb Rb Ag Ag Ag Ag, ×1, 16.10, +13.8
K Ag Ag Rb Rb Rb Rb K K Ag Ag K, ×1, 16.02, +13.2
Rb Ag K K Rb K Rb Rb K Ag Ag Ag, ×1, 16.14, +14.9
K Ag Ag K Rb K Rb Rb K Ag Ag Rb, ×1, 16.08, +14.3
K Ag Ag K Rb Rb Rb Rb K Ag K Ag, ×1, 16.19, +14.7
K Ag Ag Rb Rb Rb K Rb K Ag Ag K, ×1, 16.04, +12.4
Rb Rb K K Rb K Rb K Ag Ag Ag Ag, ×1, 16.11, +15.1
K Ag Ag Rb K Rb Rb Rb K Ag Ag K, ×1, 16.01, +12.4
K K K Rb Rb Rb K Rb Ag Ag Ag Ag, ×1, 15.99, +12.8
K Ag K Rb Rb Rb Rb K K Ag Ag Ag, ×1, 16.15, +14.9
K K K Rb K Rb Rb Rb Ag Ag Ag Ag, ×1, 16.00, +13.1
K Ag Rb K K Rb Rb Rb K Ag Ag Ag, ×1, 16.14, +14.9
K Rb K Rb K Rb K Rb Ag Ag Ag Ag, ×1, 16.04, +13.3
K K Rb K Rb Rb Rb K Ag Ag Ag Ag, ×1, 16.05, +15.0
Rb K K Rb K K Rb Rb Ag Ag Ag Ag, ×1, 16.04, +14.5
Rb Ag K K Rb Rb K Rb Ag Ag Ag K, ×1, 15.96, +13.6
Rb Ag K K K Rb Rb Rb Ag Ag Ag K, ×1, 15.97, +14.0
Rb K K Rb Rb K K Rb Ag Ag Ag Ag, ×1, 16.00, +14.3
K Rb K K Rb Rb Rb K Ag Ag Ag Ag, ×1, 16.09, +14.3
K K Rb Rb K Rb K Rb Ag Ag Ag Ag, ×1, 16.04, +14.7
Rb K Ag K K Rb Rb Rb K Ag Ag Ag, ×1, 15.98, +14.5
K Ag Ag K Rb Rb Rb Rb K K Ag Ag, ×1, 16.19, +14.7
Rb Ag Ag K K Rb K Rb K Ag Ag Rb, ×1, 16.03, +13.3
K Ag K K Rb Rb Rb Rb K Ag Ag Ag, ×1, 16.08, +12.3
K Ag Ag Rb Rb Rb K K K Ag Ag Rb, ×1, 16.10, +13.8
K Ag Ag Rb K Rb Rb K K Ag Ag Rb, ×1, 16.06, +14.2
Rb K K Rb K Rb K Rb Ag Ag Ag Ag, ×1, 16.04, +13.5
K Ag K K K Rb Rb Rb Rb Ag Ag Ag, ×1, 16.11, +14.6
K Ag K K Rb Rb K Rb Rb Ag Ag Ag, ×1, 16.14, +14.9
K Ag Ag K Rb Rb Rb K Rb Ag Ag K, ×1, 16.04, +14.6
Rb Ag Ag Rb K Rb K Rb K Ag Ag K, ×1, 16.04, +13.6
Rb Rb K K Rb Rb K K Ag Ag Ag Ag, ×1, 16.07, +14.8
K K Ag K Rb Rb Rb Rb K Ag Ag Ag, ×1, 15.91, +13.5
K Ag Ag Rb Rb K Rb Rb K Ag Ag K, ×1, 16.04, +13.4
Rb Rb K K K Rb Rb K Ag Ag Ag Ag, ×1, 16.10, +14.1
Rb Ag K K K Rb Rb Rb K Ag Ag Ag, ×1, 16.18, +13.1
K Rb Ag K Rb Rb K Rb K Ag Ag Ag, ×1, 15.95, +14.7
K Ag Ag K Rb Rb K Rb K Ag Ag Rb, ×1, 16.04, +12.5
Rb K K K Rb Rb Rb K Ag Ag Ag Ag, ×1, 16.04, +13.4
K Ag Ag K K Rb Rb Rb K Ag Ag Rb, ×1, 16.04, +12.7
K Rb Ag K K Rb Rb Rb K Ag Ag Ag, ×1, 15.93, +13.9
Rb Ag Ag K K Rb Rb Rb K K Ag Ag, ×1, 16.23, +15.1
Rb Ag K K Rb Rb K Rb K Ag Ag Ag, ×1, 16.18, +13.3
K Rb K Rb K K Rb Rb Ag Ag Ag Ag, ×1, 16.06, +14.3
Rb Ag Ag K Rb Rb Rb K K Ag Ag K, ×1, 15.98, +13.8
K Rb K Rb Rb K K Rb Ag Ag Ag Ag, ×1, 16.06, +14.2
K Ag K K Rb Rb Rb Rb Ag Ag Ag K, ×1, 15.91, +13.5
K K K Rb Rb K Rb Rb Ag Ag Ag Ag, ×1, 15.98, +13.8

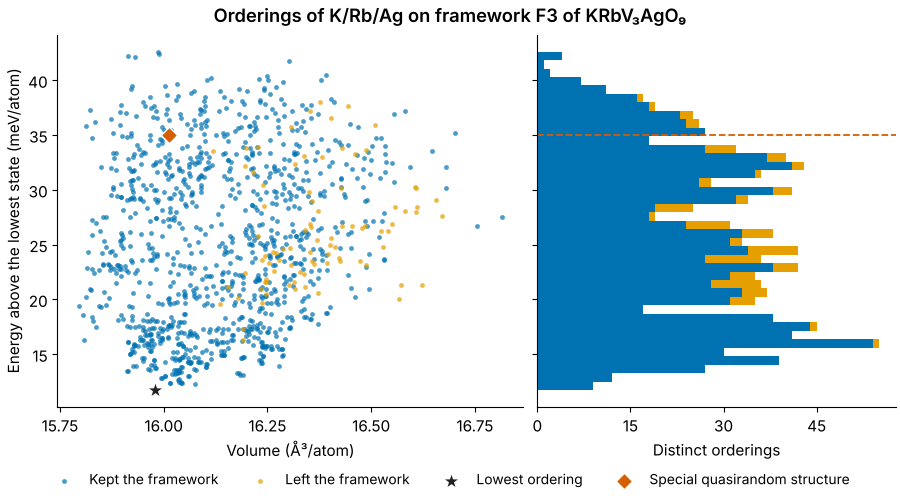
A sample of 1,133 orderings of K/Rb/Ag in the 60-atom cell of framework F3, weighted towards low energies, lies from +11.7 to +42.6 meV/atom once relaxed. The special quasirandom structure lies at +35.0. In 88 the atoms left the framework.
